# Thermoelectric transport: TaVAu2O6, polymorph F3

The bands are VASP's, in r²SCAN, with a Hubbard U where the polymorph has one.

The nominal charges in TaVAu2O6 are Ta +5, V +5, Au +1 and O -2.

## Thermoelectric transport in TaVAu2O6 (F3)

The values are those of state F3-1, which stands for the polymorph. The bands, and any rates of scattering, are those of the calculation of the carriers.

### From the bands alone

The Seebeck coefficient S is the mean entropy that a carrier takes with it, over its charge. It depends on how the time between collisions changes with energy, and not on its size, so with few carriers, all of one kind, the bands nearly settle it. Rigid bands are filled to each doping. Two simple models show how much it hangs on the scattering: one time for all carriers, and a rate in proportion to the density of states, as sound waves give. σ/τ is the conductivity for each second of that one time. A mean S is tr(σS)/tr σ, in which each direction counts by its conductivity, so off-diagonal terms can put it outside the three entries shown. The second model's rate can turn the sign of S, which is that model's doing and no prediction. Where heat excites about as many carriers as the doping gives, electrons and holes cancel in S, which then hangs on the gap and on the ratio of their times.

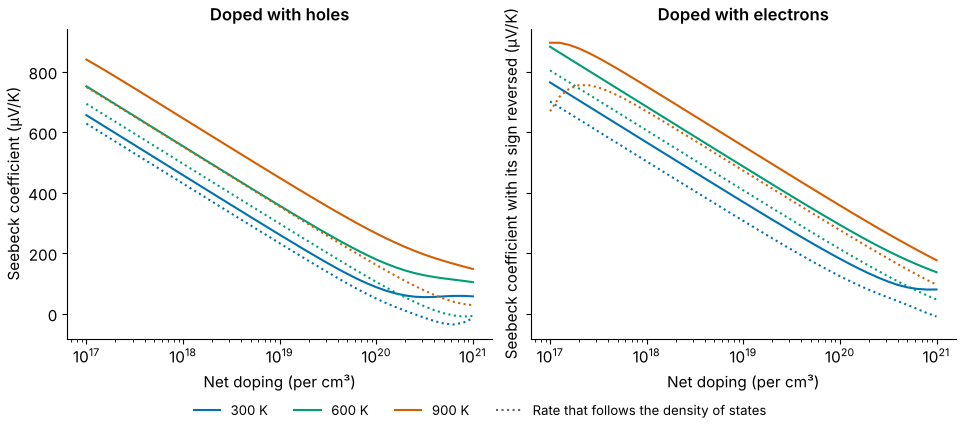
The Seebeck coefficient of TaVAu2O6 (F3) from its bands alone, for grains side by side. Solid lines give every carrier the same time between collisions, and dotted ones a rate of scattering in proportion to the density of states.

With holes, BoltzTraP2's sums give the following, with S in μV/K:

| T (K) | Net doping per cm³ | Fermi level into the band (eV) | S xx | S yy | S zz | Mean S | Mean S in the second model | σ/τ (S/(m s)) |
| --- | --- | --- | --- | --- | --- | --- | --- | --- |
| 300 | 10¹⁷ | −0.145 | +793 | +641 | +660 | +657 | +629 | 4.73×10¹⁵ |
| 300 | 3×10¹⁷ | −0.117 | +698 | +546 | +566 | +562 | +534 | 1.42×10¹⁶ |
| 300 | 10¹⁸ | −0.085 | +595 | +442 | +462 | +458 | +430 | 4.72×10¹⁶ |
| 300 | 3×10¹⁸ | −0.056 | +500 | +348 | +368 | +364 | +336 | 1.41×10¹⁷ |
| 300 | 10¹⁹ | −0.022 | +397 | +245 | +265 | +261 | +233 | 4.64×10¹⁷ |
| 300 | 3×10¹⁹ | +0.015 | +303 | +154 | +174 | +171 | +141 | 1.34×10¹⁸ |
| 300 | 10²⁰ | +0.076 | +197 | +69 | +90 | +88 | +50 | 3.87×10¹⁸ |
| 300 | 3×10²⁰ | +0.166 | +118 | +33 | +56 | +55 | −11 | 8.49×10¹⁸ |
| 300 | 10²¹ | +0.268 | +50 | +57 | +58 | +57 | −15 | 1.86×10¹⁹ |
| 600 | 10¹⁷ | −0.341 | +881 | +727 | +755 | +752 | +694 | 3.62×10¹⁵ |
| 600 | 3×10¹⁷ | −0.284 | +786 | +633 | +660 | +658 | +600 | 1.09×10¹⁶ |
| 600 | 10¹⁸ | −0.222 | +682 | +529 | +557 | +554 | +496 | 3.61×10¹⁶ |
| 600 | 3×10¹⁸ | −0.165 | +587 | +435 | +463 | +460 | +401 | 1.08×10¹⁷ |
| 600 | 10¹⁹ | −0.100 | +483 | +332 | +360 | +357 | +298 | 3.56×10¹⁷ |
| 600 | 3×10¹⁹ | −0.039 | +386 | +242 | +270 | +267 | +204 | 1.04×10¹⁸ |
| 600 | 10²⁰ | +0.040 | +277 | +155 | +181 | +180 | +105 | 3.12×10¹⁸ |
| 600 | 3×10²⁰ | +0.129 | +179 | +113 | +129 | +128 | +28 | 7.51×10¹⁸ |
| 600 | 10²¹ | +0.246 | +79 | +137 | +102 | +104 | −8 | 1.80×10¹⁹ |
| 900 | 10¹⁷ | −0.574 | +854 | +836 | +841 | +840 | +749 | 2.72×10¹⁵ |
| 900 | 3×10¹⁷ | −0.489 | +803 | +748 | +748 | +749 | +656 | 8.09×10¹⁵ |
| 900 | 10¹⁸ | −0.395 | +704 | +645 | +645 | +646 | +552 | 2.69×10¹⁶ |
| 900 | 3×10¹⁸ | −0.310 | +610 | +551 | +550 | +552 | +458 | 8.06×10¹⁶ |
| 900 | 10¹⁹ | −0.216 | +506 | +449 | +448 | +449 | +354 | 2.67×10¹⁷ |
| 900 | 3×10¹⁹ | −0.128 | +411 | +360 | +356 | +358 | +261 | 7.86×10¹⁷ |
| 900 | 10²⁰ | −0.026 | +305 | +274 | +263 | +266 | +161 | 2.47×10¹⁸ |
| 900 | 3×10²⁰ | +0.078 | +208 | +224 | +193 | +198 | +80 | 6.51×10¹⁸ |
| 900 | 10²¹ | +0.213 | +101 | +213 | +139 | +148 | +28 | 1.74×10¹⁹ |

With four different tenths of the k-points left out of the fit, the mean S at 300 K and 10¹⁹ holes per cm³ is +264.2, +261.1, +261.3 and +261.3.

With electrons, BoltzTraP2's sums give the following, with S in μV/K:

| T (K) | Net doping per cm³ | Fermi level into the band (eV) | S xx | S yy | S zz | Mean S | Mean S in the second model | σ/τ (S/(m s)) |
| --- | --- | --- | --- | --- | --- | --- | --- | --- |
| 300 | 10¹⁷ | −0.172 | −743 | −767 | −782 | −765 | −702 | 1.66×10¹⁵ |
| 300 | 3×10¹⁷ | −0.143 | −649 | −672 | −687 | −670 | −607 | 4.99×10¹⁵ |
| 300 | 10¹⁸ | −0.112 | −545 | −568 | −583 | −567 | −504 | 1.66×10¹⁶ |
| 300 | 3×10¹⁸ | −0.083 | −451 | −474 | −489 | −472 | −409 | 4.97×10¹⁶ |
| 300 | 10¹⁹ | −0.051 | −348 | −371 | −386 | −369 | −307 | 1.64×10¹⁷ |
| 300 | 3×10¹⁹ | −0.021 | −255 | −280 | −293 | −277 | −216 | 4.80×10¹⁷ |
| 300 | 10²⁰ | +0.016 | −160 | −186 | −195 | −182 | −124 | 1.47×10¹⁸ |
| 300 | 3×10²⁰ | +0.061 | −104 | −115 | −109 | −109 | −57 | 3.56×10¹⁸ |
| 300 | 10²¹ | +0.130 | −167 | −66 | −24 | −80 | +9 | 7.84×10¹⁸ |
| 600 | 10¹⁷ | −0.414 | −914 | −881 | −859 | −883 | −805 | 9.86×10¹⁴ |
| 600 | 3×10¹⁷ | −0.357 | −819 | −786 | −764 | −788 | −710 | 2.96×10¹⁵ |
| 600 | 10¹⁸ | −0.295 | −715 | −682 | −660 | −685 | −606 | 9.85×10¹⁵ |
| 600 | 3×10¹⁸ | −0.238 | −621 | −588 | −566 | −590 | −512 | 2.95×10¹⁶ |
| 600 | 10¹⁹ | −0.176 | −518 | −484 | −462 | −487 | −408 | 9.80×10¹⁶ |
| 600 | 3×10¹⁹ | −0.118 | −426 | −391 | −368 | −393 | −314 | 2.91×10¹⁷ |
| 600 | 10²⁰ | −0.053 | −330 | −291 | −265 | −294 | −214 | 9.33×10¹⁷ |
| 600 | 3×10²⁰ | +0.012 | −255 | −206 | −174 | −211 | −128 | 2.55×10¹⁸ |
| 600 | 10²¹ | +0.095 | −187 | −129 | −81 | −137 | −47 | 6.78×10¹⁸ |
| 900 | 10¹⁷ | −0.688 | −978 | −920 | −785 | −896 | −670 | 7.02×10¹⁴ |
| 900 | 3×10¹⁷ | −0.603 | −888 | −851 | −804 | −850 | −751 | 2.05×10¹⁵ |
| 900 | 10¹⁸ | −0.509 | −785 | −750 | −714 | −752 | −669 | 6.80×10¹⁵ |
| 900 | 3×10¹⁸ | −0.424 | −690 | −656 | −620 | −658 | −577 | 2.04×10¹⁶ |
| 900 | 10¹⁹ | −0.331 | −587 | −552 | −517 | −554 | −473 | 6.78×10¹⁶ |
| 900 | 3×10¹⁹ | −0.245 | −493 | −458 | −423 | −460 | −379 | 2.02×10¹⁷ |
| 900 | 10²⁰ | −0.150 | −391 | −356 | −320 | −358 | −277 | 6.62×10¹⁷ |
| 900 | 3×10²⁰ | −0.060 | −301 | −266 | −228 | −268 | −186 | 1.89×10¹⁸ |
| 900 | 10²¹ | +0.049 | −205 | −176 | −134 | −177 | −96 | 5.49×10¹⁸ |

With four different tenths of the k-points left out of the fit, the mean S at 300 K and 10¹⁹ electrons per cm³ is −371.5, −369.3, −368.9 and −369.3.

### Limits

The error bar on a Seebeck coefficient from the bands alone is its largest change when a tenth of the k-points is left out of the fit. That covers the sampling alone, and not the functional or the model. Along [1 0 2] the holes' mass is over 3, so their motion that way would be by hopping, and band transport's values along it aren't to be believed. Spin–orbit coupling is left out of F3-1, though heavy elements make up much of a band edge in the run that relaxed the cell, so that side's mass is uncertain. No power factor is given. It would need the static permittivity and the elastic constants of this cell from DFT. The bands are taken as rigid, and as they are at 0 K. Whether the crystal can be doped so far, or survives these temperatures, isn't decided here.
